# Thermoelectric transport: K6CaPbSe4O12F2, polymorph F2

The bands are VASP's, in r²SCAN, with a Hubbard U where the polymorph has one.

The nominal charges in K6CaPbSe4O12F2 are K +1, Ca +2, Pb +2, Se +4, O -2 and F -1.

## Thermoelectric transport in K6CaPbSe4O12F2 (F2)

The values are those of state F2-1, which stands for the polymorph. The bands, and any rates of scattering, are those of the calculation of the carriers.

### From the bands alone

The Seebeck coefficient S is the mean entropy that a carrier takes with it, over its charge. It depends on how the time between collisions changes with energy, and not on its size, so with few carriers, all of one kind, the bands nearly settle it. Rigid bands are filled to each doping. Two simple models show how much it hangs on the scattering: one time for all carriers, and a rate in proportion to the density of states, as sound waves give. σ/τ is the conductivity for each second of that one time. A mean S is tr(σS)/tr σ, in which each direction counts by its conductivity, so off-diagonal terms can put it outside the three entries shown. The second model's rate can turn the sign of S, which is that model's doing and no prediction. Where heat excites about as many carriers as the doping gives, electrons and holes cancel in S, which then hangs on the gap and on the ratio of their times.

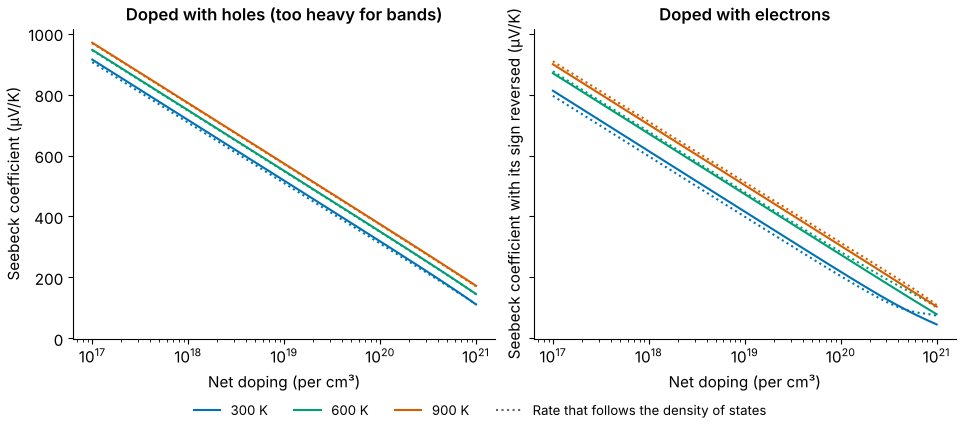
The Seebeck coefficient of K6CaPbSe4O12F2 (F2) from its bands alone, for grains side by side. Solid lines give every carrier the same time between collisions, and dotted ones a rate of scattering in proportion to the density of states. Where the carriers are too heavy for bands, the values are only formal.

With holes, which are too heavy for band transport, so that these are formal values, BoltzTraP2's sums give the following, with S in μV/K:

| T (K) | Net doping per cm³ | Fermi level into the band (eV) | S xx | S yy | S zz | Mean S | Mean S in the second model | σ/τ (S/(m s)) |
| --- | --- | --- | --- | --- | --- | --- | --- | --- |
| 300 | 10¹⁷ | −0.233 | +911 | +915 | +928 | +915 | +906 | 1.85×10¹⁴ |
| 300 | 3×10¹⁷ | −0.205 | +816 | +821 | +833 | +820 | +811 | 5.54×10¹⁴ |
| 300 | 10¹⁸ | −0.174 | +712 | +717 | +729 | +716 | +708 | 1.85×10¹⁵ |
| 300 | 3×10¹⁸ | −0.145 | +617 | +622 | +635 | +621 | +613 | 5.53×10¹⁵ |
| 300 | 10¹⁹ | −0.114 | +514 | +519 | +531 | +518 | +509 | 1.84×10¹⁶ |
| 300 | 3×10¹⁹ | −0.085 | +419 | +424 | +436 | +423 | +415 | 5.51×10¹⁶ |
| 300 | 10²⁰ | −0.053 | +314 | +320 | +332 | +319 | +311 | 1.81×10¹⁷ |
| 300 | 3×10²⁰ | −0.022 | +216 | +225 | +237 | +222 | +217 | 5.22×10¹⁷ |
| 300 | 10²¹ | +0.019 | +101 | +121 | +130 | +112 | +112 | 1.50×10¹⁸ |
| 600 | 10¹⁷ | −0.505 | +933 | +958 | +967 | +946 | +945 | 1.14×10¹⁴ |
| 600 | 3×10¹⁷ | −0.449 | +839 | +863 | +873 | +852 | +850 | 3.41×10¹⁴ |
| 600 | 10¹⁸ | −0.386 | +735 | +759 | +769 | +748 | +747 | 1.14×10¹⁵ |
| 600 | 3×10¹⁸ | −0.329 | +640 | +665 | +674 | +654 | +652 | 3.41×10¹⁵ |
| 600 | 10¹⁹ | −0.267 | +537 | +561 | +571 | +550 | +548 | 1.13×10¹⁶ |
| 600 | 3×10¹⁹ | −0.210 | +442 | +466 | +476 | +455 | +453 | 3.39×10¹⁶ |
| 600 | 10²⁰ | −0.147 | +337 | +362 | +372 | +351 | +349 | 1.12×10¹⁷ |
| 600 | 3×10²⁰ | −0.087 | +240 | +267 | +276 | +254 | +253 | 3.24×10¹⁷ |
| 600 | 10²¹ | −0.014 | +128 | +161 | +170 | +146 | +145 | 9.50×10¹⁷ |
| 900 | 10¹⁷ | −0.790 | +953 | +985 | +992 | +970 | +968 | 7.98×10¹³ |
| 900 | 3×10¹⁷ | −0.705 | +858 | +891 | +898 | +875 | +874 | 2.39×10¹⁴ |
| 900 | 10¹⁸ | −0.611 | +755 | +788 | +794 | +772 | +770 | 7.98×10¹⁴ |
| 900 | 3×10¹⁸ | −0.526 | +660 | +693 | +700 | +677 | +676 | 2.39×10¹⁵ |
| 900 | 10¹⁹ | −0.433 | +556 | +589 | +596 | +574 | +572 | 7.97×10¹⁵ |
| 900 | 3×10¹⁹ | −0.347 | +462 | +495 | +501 | +479 | +477 | 2.38×10¹⁶ |
| 900 | 10²⁰ | −0.253 | +357 | +391 | +397 | +375 | +373 | 7.87×10¹⁶ |
| 900 | 3×10²⁰ | −0.164 | +261 | +296 | +302 | +279 | +277 | 2.29×10¹⁷ |
| 900 | 10²¹ | −0.061 | +152 | +191 | +197 | +173 | +171 | 6.88×10¹⁷ |

With four different tenths of the k-points left out of the fit, the mean S at 300 K and 10¹⁹ holes per cm³ is +517.6, +517.6, +517.3 and +517.7.

With electrons, BoltzTraP2's sums give the following, with S in μV/K:

| T (K) | Net doping per cm³ | Fermi level into the band (eV) | S xx | S yy | S zz | Mean S | Mean S in the second model | σ/τ (S/(m s)) |
| --- | --- | --- | --- | --- | --- | --- | --- | --- |
| 300 | 10¹⁷ | −0.191 | −827 | −784 | −859 | −813 | −796 | 1.43×10¹⁵ |
| 300 | 3×10¹⁷ | −0.163 | −733 | −690 | −764 | −718 | −701 | 4.28×10¹⁵ |
| 300 | 10¹⁸ | −0.132 | −629 | −586 | −661 | −614 | −598 | 1.43×10¹⁶ |
| 300 | 3×10¹⁸ | −0.103 | −535 | −491 | −566 | −520 | −503 | 4.27×10¹⁶ |
| 300 | 10¹⁹ | −0.071 | −431 | −387 | −463 | −416 | −399 | 1.42×10¹⁷ |
| 300 | 3×10¹⁹ | −0.042 | −337 | −292 | −371 | −322 | −306 | 4.25×10¹⁷ |
| 300 | 10²⁰ | −0.006 | −235 | −186 | −273 | −219 | −205 | 1.39×10¹⁸ |
| 300 | 3×10²⁰ | +0.037 | −146 | −86 | −185 | −129 | −120 | 3.94×10¹⁸ |
| 300 | 10²¹ | +0.124 | −58 | +31 | −59 | −46 | −75 | 1.06×10¹⁹ |
| 600 | 10¹⁷ | −0.425 | −887 | −818 | −911 | −870 | −876 | 1.23×10¹⁵ |
| 600 | 3×10¹⁷ | −0.368 | −792 | −724 | −817 | −775 | −782 | 3.69×10¹⁵ |
| 600 | 10¹⁸ | −0.306 | −689 | −620 | −713 | −672 | −678 | 1.23×10¹⁶ |
| 600 | 3×10¹⁸ | −0.249 | −594 | −525 | −619 | −577 | −583 | 3.68×10¹⁶ |
| 600 | 10¹⁹ | −0.186 | −490 | −421 | −515 | −473 | −480 | 1.23×10¹⁷ |
| 600 | 3×10¹⁹ | −0.128 | −396 | −326 | −420 | −379 | −386 | 3.66×10¹⁷ |
| 600 | 10²⁰ | −0.061 | −292 | −220 | −315 | −275 | −284 | 1.20×10¹⁸ |
| 600 | 3×10²⁰ | +0.009 | −197 | −119 | −216 | −181 | −195 | 3.47×10¹⁸ |
| 600 | 10²¹ | +0.125 | −90 | −4 | −98 | −79 | −102 | 1.01×10¹⁹ |
| 900 | 10¹⁷ | −0.671 | −912 | −847 | −944 | −899 | −909 | 1.11×10¹⁵ |
| 900 | 3×10¹⁷ | −0.586 | −818 | −753 | −850 | −805 | −814 | 3.32×10¹⁵ |
| 900 | 10¹⁸ | −0.493 | −714 | −649 | −747 | −701 | −711 | 1.11×10¹⁶ |
| 900 | 3×10¹⁸ | −0.407 | −619 | −554 | −653 | −606 | −616 | 3.32×10¹⁶ |
| 900 | 10¹⁹ | −0.313 | −515 | −450 | −549 | −503 | −512 | 1.11×10¹⁷ |
| 900 | 3×10¹⁹ | −0.227 | −421 | −355 | −455 | −408 | −418 | 3.31×10¹⁷ |
| 900 | 10²⁰ | −0.129 | −316 | −251 | −350 | −304 | −314 | 1.09×10¹⁸ |
| 900 | 3×10²⁰ | −0.031 | −220 | −155 | −255 | −209 | −220 | 3.17×10¹⁸ |
| 900 | 10²¹ | +0.116 | −110 | −66 | −156 | −105 | −110 | 9.52×10¹⁸ |

With four different tenths of the k-points left out of the fit, the mean S at 300 K and 10¹⁹ electrons per cm³ is −416.0, −415.9, −416.0 and −415.9.

### Limits

The error bar on a Seebeck coefficient from the bands alone is its largest change when a tenth of the k-points is left out of the fit. That covers the sampling alone, and not the functional or the model. Along [1 1 2] the electrons' mass is over 3, so their motion that way would be by hopping, and band transport's values along it aren't to be believed. Spin–orbit coupling is left out of F2-1, though heavy elements make up much of a band edge in the run that relaxed the cell, so that side's mass is uncertain. No power factor is given for holes. The holes' conductivity mass is over 3 electron masses, so they would go only about an atomic spacing between collisions, and band transport doesn't describe them. No power factor is given for electrons. It would need the static permittivity and the elastic constants of this cell from DFT. The holes are so heavy that they may hop, and the Seebeck coefficient of a band then doesn't apply. The bands are taken as rigid, and as they are at 0 K. Whether the crystal can be doped so far, or survives these temperatures, isn't decided here.
